# Inelastic neutron scattering: CaTi2V4O15, polymorph S12

The nominal charges in CaTi2V4O15 are Ca +2, Ti +4, V +5 and O -2.

The phonons here are calculated in the learned interatomic potential that was used for the structure search.

A neutron that creates a phonon loses that phonon's energy, so the scattering at each momentum transfer Q maps the spectrum. For one mode of angular frequency ω and eigenvector e, the strength is |Σ b·exp(−Q·U·Q/2)·(Q·e)/√m|²·(n + 1)·ħ/(2ω). Σ runs over the primitive cell's N atoms, b is the natural element's coherent scattering length in pymatgen's table, U the atom's mean square displacement, m its mass and n the mode's occupation. The dynamical matrix is taken at Q with the atoms' positions in its phases, so e already holds the phase factor through which the atoms interfere. S(Q, E) is the sum of the strengths in an energy bin, averaged over the directions of Q, and divided by N and by the bin's width. Modes under 0.1 THz are left out.

## Polymorph S12

The phonons are the learned potential's, from a supercell of 2486 atoms. In each of 40 shells of Q, 0.25 1/Å thick, 100 vectors were drawn at random. The table gives S(Q, E) in thousandths of fm² per meV and atom, averaged over ranges of Q in 1/Å. Empty rows are skipped. Below the optical modes the scattering comes from few of the vectors, and is the least sure. Warming fills the low modes, but its thermal factor also weakens every one-phonon line, so the warm spectrum can lie under the cold one at high energies.

| Energy (meV) | 20 K, Q 0 to 2 | 20 K, Q 2 to 4 | 20 K, Q 4 to 6 | 20 K, Q 6 to 8 | 20 K, Q 8 to 10 | 300 K, Q 2 to 10 |
| --- | --- | --- | --- | --- | --- | --- |
| 0.0 to 2.6 | 0.2 | 2.2 | 7.6 | 11.0 | 16.6 | 56.6 |
| 2.6 to 5.2 | 0.2 | 5.6 | 15.5 | 23.0 | 34.8 | 77.1 |
| 5.2 to 7.8 | 0.5 | 13.1 | 33.4 | 58.9 | 92.2 | 126.6 |
| 7.8 to 10.3 | 1.0 | 25.1 | 67.4 | 108.4 | 158.4 | 170.8 |
| 10.3 to 12.9 | 1.5 | 38.6 | 101.3 | 164.3 | 225.0 | 209.0 |
| 12.9 to 15.5 | 1.5 | 29.3 | 72.8 | 121.6 | 185.3 | 138.5 |
| 15.5 to 18.1 | 1.1 | 20.7 | 53.2 | 85.6 | 123.3 | 86.3 |
| 18.1 to 20.7 | 1.5 | 21.3 | 55.7 | 96.2 | 136.1 | 85.0 |
| 20.7 to 23.3 | 1.5 | 17.4 | 43.5 | 74.0 | 105.1 | 62.0 |
| 23.3 to 25.9 | 1.3 | 14.5 | 35.7 | 61.1 | 89.8 | 47.8 |
| 25.9 to 28.5 | 1.6 | 16.7 | 41.4 | 70.2 | 101.3 | 51.7 |
| 28.5 to 31.0 | 2.0 | 16.5 | 41.6 | 74.8 | 104.1 | 50.9 |
| 31.0 to 33.6 | 2.2 | 15.0 | 39.1 | 69.0 | 95.1 | 44.6 |
| 33.6 to 36.2 | 1.8 | 10.8 | 27.5 | 47.7 | 70.8 | 30.9 |
| 36.2 to 38.8 | 1.8 | 9.7 | 24.3 | 42.5 | 58.4 | 26.3 |
| 38.8 to 41.4 | 2.2 | 10.9 | 28.6 | 50.4 | 69.8 | 29.8 |
| 41.4 to 44.0 | 2.5 | 13.3 | 32.7 | 58.4 | 85.2 | 35.3 |
| 44.0 to 46.6 | 1.9 | 9.4 | 24.5 | 45.5 | 62.3 | 25.7 |
| 46.6 to 49.2 | 2.2 | 10.3 | 24.3 | 44.8 | 66.1 | 26.1 |
| 49.2 to 51.7 | 2.4 | 11.7 | 27.6 | 52.4 | 75.1 | 29.9 |
| 51.7 to 54.3 | 1.2 | 5.3 | 14.2 | 24.5 | 36.3 | 14.3 |
| 54.3 to 56.9 | 0.5 | 2.4 | 5.5 | 10.7 | 14.7 | 5.9 |
| 56.9 to 59.5 | 0.1 | 0.5 | 1.3 | 2.2 | 3.3 | 1.3 |
| 59.5 to 62.1 | 0.2 | 0.7 | 2.1 | 3.8 | 5.0 | 2.0 |
| 62.1 to 64.7 | 0.1 | 0.4 | 1.0 | 2.0 | 2.7 | 1.0 |
| 67.3 to 69.8 | 0.3 | 1.9 | 5.0 | 9.3 | 13.2 | 4.6 |
| 69.8 to 72.4 | 0.2 | 1.0 | 2.7 | 4.3 | 7.5 | 2.4 |
| 75.0 to 77.6 | 0.2 | 2.3 | 5.9 | 10.8 | 14.6 | 5.5 |
| 77.6 to 80.2 | 0.0 | 0.0 | 0.2 | 0.2 | 0.2 | 0.1 |
| 82.8 to 85.4 | 0.2 | 2.0 | 6.1 | 9.2 | 13.8 | 5.2 |
| 85.4 to 88.0 | 0.1 | 1.0 | 2.8 | 5.1 | 7.1 | 2.7 |
| 88.0 to 90.5 | 0.1 | 0.7 | 1.8 | 3.4 | 5.4 | 1.9 |
| 90.5 to 93.1 | 0.1 | 1.6 | 4.4 | 8.0 | 11.7 | 4.3 |
| 93.1 to 95.7 | 0.2 | 2.0 | 5.0 | 8.1 | 12.8 | 4.7 |
| 95.7 to 98.3 | 0.0 | 0.5 | 1.2 | 2.0 | 2.9 | 1.1 |
| 98.3 to 100.9 | 0.1 | 0.8 | 2.4 | 3.6 | 6.1 | 2.2 |
| 100.9 to 103.5 | 0.2 | 1.3 | 3.5 | 5.9 | 9.0 | 3.4 |
| 103.5 to 106.1 | 0.0 | 0.4 | 0.8 | 1.5 | 2.5 | 0.9 |
| 106.1 to 108.6 | 0.2 | 1.1 | 2.5 | 4.6 | 7.2 | 2.5 |
| 108.6 to 111.2 | 0.1 | 0.8 | 1.9 | 3.4 | 5.2 | 1.8 |
| 111.2 to 113.8 | 0.2 | 1.1 | 3.1 | 5.2 | 7.7 | 2.8 |
| 113.8 to 116.4 | 0.2 | 0.7 | 1.7 | 3.6 | 4.8 | 1.8 |
| 116.4 to 119.0 | 0.8 | 2.7 | 6.2 | 11.6 | 17.4 | 6.2 |
| 119.0 to 121.6 | 0.4 | 1.6 | 4.2 | 8.2 | 11.1 | 4.0 |
| 121.6 to 124.2 | 0.3 | 1.6 | 4.2 | 7.6 | 11.9 | 4.0 |
| 124.2 to 126.8 | 0.2 | 1.2 | 3.0 | 5.8 | 7.6 | 2.9 |
| 126.8 to 129.3 | 0.4 | 1.3 | 3.5 | 6.2 | 9.7 | 3.3 |
| 129.3 to 131.9 | 0.1 | 0.3 | 0.8 | 1.5 | 2.6 | 0.8 |
| 131.9 to 134.5 | 0.0 | 0.0 | 0.0 | 0.0 | 0.0 | 0.0 |

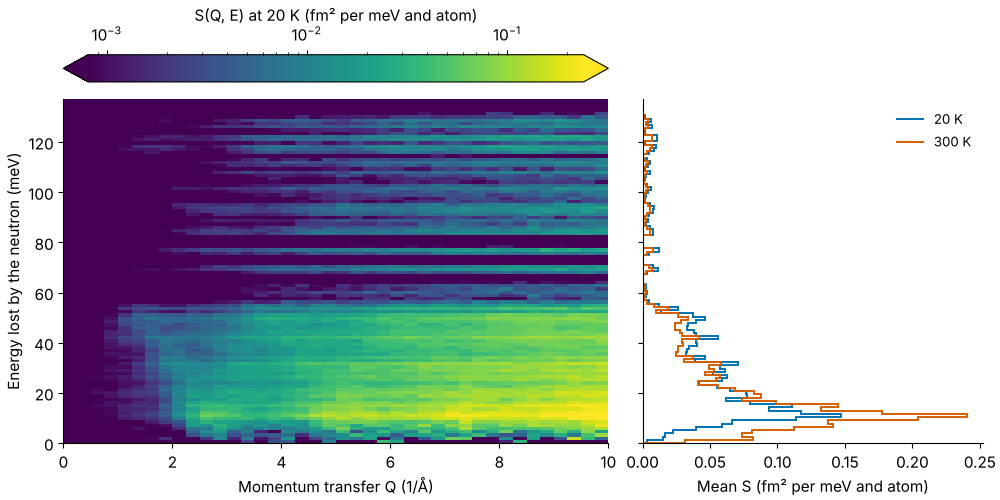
The coherent one-phonon scattering by a powder of S12 at 20 K (left, on a logarithmic scale), and its mean over Q from 2 to 10 1/Å at two temperatures (right). The speckle comes from sampling 100 vectors in each shell of Q.

These are the peaks of the mean spectrum at 20 K. A peak is a bin, 1.29 meV wide, that stands over three combined standard errors above the dip between it and any higher one. The search starts after the first bin that lies wholly above 0.1 THz, and at most the ten highest are listed.

| Energy (meV) | THz | S (fm² per meV and atom) | Standard error of S over ten batches of directions |
| --- | --- | --- | --- |
| 11.0 | 2.66 | 0.1471 | ±0.0036 |
| 14.9 | 3.60 | 0.1105 | ±0.0027 |
| 18.8 | 4.53 | 0.0777 | ±0.0006 |
| 26.5 | 6.41 | 0.0629 | ±0.0010 |
| 29.1 | 7.04 | 0.0614 | ±0.0011 |
| 31.7 | 7.66 | 0.0704 | ±0.0012 |
| 34.3 | 8.29 | 0.0465 | ±0.0006 |
| 42.0 | 10.16 | 0.0556 | ±0.0009 |
| 49.8 | 12.04 | 0.0462 | ±0.0007 |
| 53.7 | 12.98 | 0.0264 | ±0.0006 |

## Limits

As a test, six supercells were drawn from the harmonic phonons' own distribution of displacements, with zero-point motion. This is the rms force that the harmonic constants miss in them, as a share of the whole, at the first of 100, 300 and 600 K where it passes 40%. The test's supercell is smaller than the phonons', and has harmonic constants of its own. A large share need not shift an element's mean frequency much.

| T (K) | All atoms of S12 | O | Ca | Ti | V |
| --- | --- | --- | --- | --- | --- |
| 600 | 37% | 38% | 50% | 48% | 32% |

The bars cover the sampling alone. Incoherent scattering, absorption, scattering by several phonons and the modes' widths are left out, as is which Q and E an instrument can reach. With the force constants interpolated between the supercell's own wave vectors, S12 has imaginary modes down to 0.71i THz, which are left out of any sum that meets them. At q = (2/11, 0, 1/11) in the conventional cell's reciprocal axes, interpolation gives 0.71i THz, and a supercell that holds that wave vector gives 0.63 THz. So that mode is an artefact of the interpolation. False softness tends to overstate the atoms' thermal motion, and makes other values that hang on the lowest modes less sure. For Ca in S12 50% of the rms force isn't harmonic at 600 K, so that element's motion is rough from there. No separate long-range electric term is added to the phonons, so the splitting of longitudinal from transverse optical modes is missing at Γ and rough near it.
